# Growing a film: the amorphous limit and substrates: ZnFeNiI6, polymorph F3

The nominal charges in ZnFeNiI6 are Zn +2, Fe +2, Ni +2 and I -1.

Five copies of S1, of 108 atoms each, were melted in the learned potential at 1600 K, which is superheated and no melting point, and held there for 8 ps. Each liquid was relaxed as it stood, and also cooled from 1200 to 320 K at 27.5 K/ps and then relaxed.

To melt it, the crystal was expanded and heated in steps. The slowest element's mean square displacement in each step, as the median of the five, and then in each held liquid over its second half:
```
1200 K  1.37 Å²
1600 K  5.15 Å²
in the liquids: 9.6 9.0 9.1 9.1 9.5 Å²
```

Energies in meV/atom at 0 K. Strongest Bragg peak (S1 has 1.00; above 0.5 not counted as a glass). Share of the nominal anions bonded to another one.
```
melt  quench   E - E(S1)  V/V(S1)  Bragg peak  paired anions
   1  at once     +138.4     1.17        0.20           0.03
   2  at once     +133.4     1.17        0.21           0.00
   3  at once     +129.0     1.18        0.18           0.08
   4  at once     +147.1     1.17        0.21           0.11
   5  at once     +143.6     1.17        0.15           0.08
   1  cooled      +121.9     1.25        0.16           0.00
   2  cooled      +118.6     1.25        0.19           0.00
   3  cooled      +119.1     1.24        0.20           0.03
   4  cooled      +113.9     1.28        0.18           0.03
   5  cooled      +115.5     1.27        0.18           0.00
at once: 5 glasses, lowest +129.0, mean +138.3, standard deviation 7.3
cooled: 5 glasses, lowest +113.9, mean +117.8, standard deviation 3.1
```

The samples are small and were cooled in picoseconds, so a real amorphous film would lie lower, and the limit is an upper bound. The standard deviation is between melts, and leaves out the error of the potential. Only lattices were compared, with nothing calculated of the interface or of reactions at it. Matches in large cells often arise by chance.

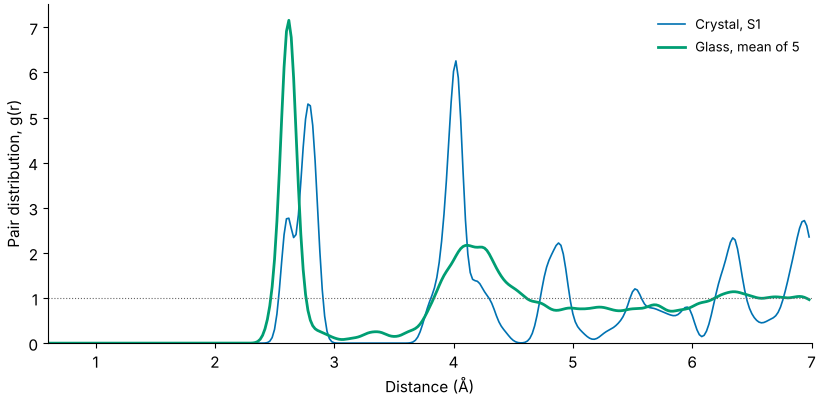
The pair distribution of all atoms in S1 and in the cooled glasses, broadened by 0.05 Å.

Each close polymorph's matches follow. Planes are indexed in the conventional cell on the first line, and a positive strain stretches the film.

```
F3: Pm, a b c 6.889 4.073 21.516, angles 90.0 93.0 90.0, from DFT, at this ordering's positions with shared sites taken as one
substrate  face        film plane  cells, film:substrate  area (Å²)  film's strains (%)
Ge         (1 1 1)     (0 0 1)                       1:2       27.7  +0.53 -1.83
GaAs       (1 1 1)     (0 0 1)                       1:2       27.6  +0.44 -1.91
CdTe       (1 1 1)     (0 0 1)                       2:3       55.3  +0.44 -1.91
SiC        (0 0 0 1)   (0 0 1)                       2:7       57.3  +2.25 -0.15
InP        (1 1 1)     (1 0 0)                       1:6       90.0  +2.21 +0.52
KTaO3      (1 1 0)     (1 0 -1)                      1:4       89.7  +1.27 -2.22
substrates that match: 7 of 29, the first 6 shown
```

```
F1: Cm, a b c 42.979 4.060 6.924, angles 90.0 96.1 90.0, from DFT, at this ordering's positions with shared sites taken as one
substrate  face        film plane  cells, film:substrate  area (Å²)  film's strains (%)
Ge         (1 1 1)     (1 0 0)                       1:2       27.7  +0.01 -1.52
GaAs       (1 1 1)     (1 0 0)                       1:2       27.6  -0.07 -1.60
CdTe       (1 1 1)     (1 0 0)                       2:3       55.3  -0.07 -1.60
SiC        (0 0 0 1)   (1 0 0)                       2:7       57.3  +1.72 +0.16
AlN        (0 0 0 1)   (1 0 0)                       2:7       58.3  +2.63 +1.06
Al2O3      (0 0 0 1)   (1 0 0)                       2:3       58.6  +2.89 +1.31
substrates that match: 7 of 29, the first 6 shown
```

```
S196: P1, a b c 4.026 7.049 20.874, angles 80.9 84.5 90.0, from DFT
substrate  face        film plane  cells, film:substrate  area (Å²)  film's strains (%)
Ge         (1 1 1)     (0 0 1)                       1:2       27.7  -0.69 -1.76
GaAs       (1 1 1)     (0 0 1)                       1:2       27.6  -0.77 -1.84
SiC        (0 0 0 1)   (0 0 1)                       2:7       57.3  +1.01 -0.08
CdTe       (1 1 1)     (0 0 1)                       2:3       55.3  -0.78 -1.85
AlN        (0 0 0 1)   (0 0 1)                       2:7       58.3  +1.91 +0.81
Al2O3      (0 0 0 1)   (0 0 1)                       2:3       58.6  +2.17 +1.07
substrates that match: 6 of 29
```

```
S188: Pm, a b c 7.051 4.028 20.666, angles 90.0 97.1 90.0, from DFT
substrate  face        film plane  cells, film:substrate  area (Å²)  film's strains (%)
Ge         (1 1 1)     (0 0 1)                       1:2       27.7  -0.74 -1.79
GaAs       (1 1 1)     (0 0 1)                       1:2       27.6  -0.82 -1.87
SiC        (0 0 0 1)   (0 0 1)                       2:7       57.3  +0.96 -0.11
AlN        (0 0 0 1)   (0 0 1)                       2:7       58.3  +1.86 +0.78
CdTe       (1 1 1)     (0 0 1)                       2:3       55.3  -0.82 -1.87
Al2O3      (0 0 0 1)   (0 0 1)                       2:3       58.6  +2.12 +1.04
substrates that match: 9 of 29, the first 6 shown
```

```
S190: P1, a b c 4.090 6.860 43.323, angles 88.1 90.0 90.0, from DFT
substrate  face        film plane  cells, film:substrate  area (Å²)  film's strains (%)
Ge         (1 1 1)     (0 0 1)                       1:2       27.7  +0.95 -2.26
GaAs       (1 1 1)     (0 0 1)                       1:2       27.6  +0.86 -2.34
CdTe       (1 1 1)     (0 0 1)                       2:3       55.3  +0.86 -2.34
SiC        (0 0 0 1)   (0 0 1)                       2:7       57.3  +2.67 -0.58
substrates that match: 4 of 29
```

```
S194: Pm, a b c 6.989 4.086 20.491, angles 90.0 90.9 90.0, from DFT
substrate  face        film plane  cells, film:substrate  area (Å²)  film's strains (%)
Ge         (1 1 1)     (0 0 1)                       1:2       27.7  -0.92 -2.14
GaAs       (1 1 1)     (0 0 1)                       1:2       27.6  -1.00 -2.22
SiC        (0 0 0 1)   (0 0 1)                       2:7       57.3  +0.78 -0.47
AlN        (0 0 0 1)   (0 0 1)                       2:7       58.3  +1.68 +0.42
Al2O3      (0 0 0 1)   (0 0 1)                       2:3       58.6  +1.93 +0.68
CdTe       (1 1 1)     (0 0 1)                       2:3       55.3  -1.00 -2.22
substrates that match: 10 of 29, the first 6 shown
```

```
F2: Cm, a b c 42.634 4.056 6.928, angles 90.0 90.0 90.0, from DFT, at this ordering's positions with shared sites taken as one
substrate  face        film plane  cells, film:substrate  area (Å²)  film's strains (%)
Ge         (1 1 1)     (1 0 0)                       1:2       27.7  -0.04 -1.43
GaAs       (1 1 1)     (1 0 0)                       1:2       27.6  -0.13 -1.51
CdTe       (1 1 1)     (1 0 0)                       2:3       55.3  -0.13 -1.51
SiC        (0 0 0 1)   (1 0 0)                       2:7       57.3  +1.67 +0.25
AlN        (0 0 0 1)   (1 0 0)                       2:7       58.3  +2.58 +1.15
Al2O3      (0 0 0 1)   (1 0 0)                       2:3       58.6  +2.84 +1.41
substrates that match: 8 of 29, the first 6 shown
```

```
S185: P1, a b c 6.854 12.298 21.742, angles 79.1 88.5 89.9, from DFT
substrate  face        film plane  cells, film:substrate  area (Å²)  film's strains (%)
Ge         (1 1 1)     (0 0 1)                       1:6       83.1  +1.03 -2.47
GaAs       (1 1 1)     (0 0 1)                       1:6       82.9  +0.95 -2.55
substrates that match: 2 of 29
```

```
S191: Cm, a b c 41.533 4.035 14.091, angles 90.0 99.1 90.0, from DFT
substrate  face        film plane  cells, film:substrate  area (Å²)  film's strains (%)
Ge         (1 1 1)     (1 0 0)                       1:4       55.4  -0.92 -1.71
GaAs       (1 1 1)     (1 0 0)                       1:4       55.3  -1.00 -1.79
NaCl       (0 0 1)     (1 0 0)                       2:7      107.9  -2.50 -2.72
SiC        (0 0 0 1)   (1 0 0)                      2:14      114.6  +0.78 -0.03
KTaO3      (0 0 1)     (1 0 0)                       2:7      111.0  -1.09 -1.32
LiF        (0 0 1)     (1 0 0)                      2:14      110.7  -1.21 -1.44
substrates that match: 9 of 29, the first 6 shown
```

```
S195: Cm, a b c 41.077 4.038 7.044, angles 90.0 92.4 90.0, from DFT
substrate  face        film plane  cells, film:substrate  area (Å²)  film's strains (%)
Ge         (1 1 1)     (1 0 0)                       1:2       27.7  -0.98 -1.68
GaAs       (1 1 1)     (1 0 0)                       1:2       27.6  -1.07 -1.77
SiC        (0 0 0 1)   (1 0 0)                       2:7       57.3  +0.71 -0.00
AlN        (0 0 0 1)   (1 0 0)                       2:7       58.3  +1.61 +0.89
CdTe       (1 1 1)     (1 0 0)                       2:3       55.3  -1.07 -1.77
Al2O3      (0 0 0 1)   (1 0 0)                       2:3       58.6  +1.87 +1.15
substrates that match: 7 of 29, the first 6 shown
```

Those substrates' conventional cells, in Å, as relaxed in r²SCAN+rVV10:
```
Ge       Fd-3m     5.654 5.654 5.654
GaAs     F-43m     5.649 5.649 5.649
CdTe     F-43m     6.523 6.523 6.523
SiC      P6_3mc    3.074 3.074 10.063
InP      F-43m     5.887 5.887 5.887
KTaO3    Pm-3m     3.982 3.982 3.982
AlN      P6_3mc    3.101 3.101 4.969
Al2O3    R-3c      4.750 4.750 12.962
NaCl     Fm-3m     5.551 5.551 5.551
LiF      Fm-3m     3.977 3.977 3.977
```
